# Core-level photoemission: TlPPo3, polymorph S2 (part 2 of 2)

Calculated with VASP (r²SCAN).

The nominal charges in TlPPo3 are Tl +1, P +5 and Po -2.

## TlPo, a competing phase

Its holes are made in a supercell of 48 atoms, in which a hole's images lie at least 13.2 Å away. It has no gap, so the electron stays in the cell, at the Fermi level.

A hole in Tl1's 4f shell, on a 3×3×4 mesh. The settings with the hole are below, and then the last cycles without it and with it.

```
ENCUT = 450
LREAL = Auto
NBANDS = 136
ISMEAR = 0
SIGMA = 0.1
NELECT = 229.0
METAGGA = R2SCAN
ICORELEVEL = 2
CLNT = 1
CLN = 4
CLL = 3
CLZ = 1

       N       E                     dE             d eps       ncg     rms          rms(c)
DAV:   7    -0.271554524956E+04   -0.92509E-04   -0.35698E-04  5520   0.546E-02    0.148E-01
DAV:   8    -0.271554524119E+04    0.83711E-05   -0.83905E-05  3296   0.411E-02
   1 F= -.27155452E+04 E0= -.27155141E+04  d E =-.622208E-01
the core state eigenenergies are
   1-  1s -85806.8973  2s -15315.2172  2p -13179.1387  3s  -3670.2270  3p  -3053.8084
       3d  -2417.2985  4s   -825.4112  4p   -622.2874  4d   -384.0210  4f   -120.2507
       5p    -73.8699

       N       E                     dE             d eps       ncg     rms          rms(c)
DAV:  10    -0.296002498307E+04    0.22196E-03   -0.28030E-03  6576   0.148E-01    0.121E-01
DAV:  11    -0.296002501903E+04   -0.35954E-04   -0.37758E-04  6264   0.513E-02
   1 F= -.29600250E+04 E0= -.29599940E+04  d E =-.619456E-01
```

VASP's list of core levels for the supercell without the hole has it at -120.2507 eV, and that run has its Fermi level at 4.2129 eV. So the hole adds (-2959.994) − (-2715.514) + (-120.251) − (4.213) = -368.943 eV to the level's depth.

A hole in Po1's 4f shell, on a 3×3×4 mesh. The settings with the hole are below, and then the last cycles without it and with it.

```
ENCUT = 450
LREAL = Auto
NBANDS = 136
ISMEAR = 0
SIGMA = 0.1
NELECT = 229.0
METAGGA = R2SCAN
ICORELEVEL = 2
CLNT = 2
CLN = 4
CLL = 3
CLZ = 1

       N       E                     dE             d eps       ncg     rms          rms(c)
DAV:   7    -0.271556676362E+04   -0.85401E-04   -0.34358E-04  5560   0.498E-02    0.130E-01
DAV:   8    -0.271556674952E+04    0.14104E-04   -0.77585E-05  3416   0.404E-02
   1 F= -.27155667E+04 E0= -.27155356E+04  d E =-.622209E-01
the core state eigenenergies are
  25-  1s -93463.2217  2s -16907.5870  2p -14427.4097  3s  -4119.1074  3p  -3411.3460
       3d  -2714.2836  4s   -964.7705  4p   -731.8068  4d   -468.9988  4f   -180.6336
       5p   -104.5574

       N       E                     dE             d eps       ncg     rms          rms(c)
DAV:  17    -0.303795708059E+04    0.78550E-04   -0.11735E-03  6752   0.782E-02    0.177E-01
DAV:  18    -0.303795711142E+04   -0.30830E-04   -0.22454E-04  5352   0.385E-02
   1 F= -.30379571E+04 E0= -.30379281E+04  d E =-.579943E-01
```

VASP's list of core levels for the supercell without the hole has it at -180.6336 eV, and that run has its Fermi level at 4.1695 eV. So the hole adds (-3037.928) − (-2715.536) + (-180.634) − (4.169) = -507.196 eV to the level's depth.

A hole in Po3's 4f shell, on a 3×3×4 mesh. The settings with the hole are below, and then the last cycles without it and with it.

```
ENCUT = 450
LREAL = Auto
NBANDS = 136
ISMEAR = 0
SIGMA = 0.1
NELECT = 229.0
METAGGA = R2SCAN
ICORELEVEL = 2
CLNT = 2
CLN = 4
CLL = 3
CLZ = 1

       N       E                     dE             d eps       ncg     rms          rms(c)
DAV:   7    -0.271557128864E+04   -0.80942E-04   -0.32806E-04  5464   0.511E-02    0.133E-01
DAV:   8    -0.271557128082E+04    0.78214E-05   -0.64226E-05  3344   0.378E-02
   1 F= -.27155713E+04 E0= -.27155402E+04  d E =-.621572E-01
the core state eigenenergies are
  25-  1s -93462.9450  2s -16907.3113  2p -14427.1339  3s  -4118.8305  3p  -3411.0690
       3d  -2714.0070  4s   -964.4911  4p   -731.5270  4d   -468.7188  4f   -180.3535
       5p   -104.2704

       N       E                     dE             d eps       ncg     rms          rms(c)
DAV:  10    -0.303827520201E+04   -0.37000E-04   -0.10987E-03  8160   0.940E-02    0.321E-01
DAV:  11    -0.303827518917E+04    0.12843E-04   -0.13124E-04  4616   0.582E-02
   1 F= -.30382752E+04 E0= -.30382446E+04  d E =-.611729E-01
```

VASP's list of core levels for the supercell without the hole has it at -180.3535 eV, and that run has its Fermi level at 4.1692 eV. So the hole adds (-3038.245) − (-2715.540) + (-180.353) − (4.169) = -507.227 eV to the level's depth.

| Site | Depth (eV) | Hole taken from | What it adds (eV) | Sum (eV) |
| --- | --- | --- | --- | --- |
| Tl1 | 124.441 | Tl1 | -368.943 | -244.503 |
| Tl2 | 124.446 | Tl1 | -368.943 | -244.497 |
| Tl3 | 124.444 | Tl1 | -368.943 | -244.500 |
| Tl4 | 124.439 | Tl1 | -368.943 | -244.505 |
| Po1 | 184.813 | Po1 | -507.196 | -322.382 |
| Po2 | 185.318 | Po1 | -507.196 | -321.877 |
| Po3 | 184.513 | Po3 | -507.227 | -322.714 |
| Po4 | 184.500 | Po3 | -507.227 | -322.727 |

## Po, a competing phase

Within 0.02 Å its space group is P3221, and its cell of 3 atoms has these vectors in Å, which fix x, y and z: a₁ = (3.9586, -2.2830, 0.0074); a₂ = (3.9586, 2.2830, 0.0074); a₃ = (-0.0064, 0.0000, 6.2447). Each atom's number in VASP's tables for this cell (a supercell has its own), its site and its fractional coordinates are:

```
  1 Po1   0.00003 0.71466 0.66682
  2 Po1   0.28534 0.99997 0.33318
  3 Po1   0.71469 0.28531 0.00000
```

| Site | Atoms in the cell | Neighbours (within 1.2 times either atom's nearest, as they are or scaled by covalent radii, with no atom but hydrogen between; a cation among anions lists only those) |
| --- | --- | --- |
| Po1 | 3 | 2 Po at 3.07 Å; 4 Po at 3.53 Å |

The ground state in r²SCAN, on a 8×8×6 mesh, where the Fermi level is at 2.6947, the highest filled level at 2.4760 and the lowest empty one at 2.8913 eV. Its core levels, by atom, are:

```
       N       E                     dE             d eps       ncg     rms          rms(c)
DAV:   8    -0.178107107764E+03   -0.33604E-07   -0.16069E-07  4698   0.139E-02
   1 F= -.17810711E+03 E0= -.17810710E+03  d E =-.124573E-04

the core state eigenenergies are
   1-  1s -93465.5865  2s -16909.9395  2p -14429.7628  3s  -4121.4535  3p  -3413.6920
       3d  -2716.6297  4s   -967.1104  4p   -734.1459  4d   -471.3371  4f   -182.9715
       5p   -106.8931
   2-  1s -93465.5865  2s -16909.9395  2p -14429.7628  3s  -4121.4535  3p  -3413.6920
       3d  -2716.6297  4s   -967.1104  4p   -734.1459  4d   -471.3371  4f   -182.9715
       5p   -106.8931
   3-  1s -93465.5903  2s -16909.9432  2p -14429.7666  3s  -4121.4573  3p  -3413.6958
       3d  -2716.6334  4s   -967.1142  4p   -734.1497  4d   -471.3409  4f   -182.9753
       5p   -106.8971
```

The ground state in LAK, on a 8×8×6 mesh, where the Fermi level is at 3.1475, the highest filled level at 2.9839 and the lowest empty one at 3.2816 eV. Its core levels, by atom, are:

```
       N       E                     dE             d eps       ncg     rms          rms(c)
DAV:   8     0.163353052092E+03   -0.14612E-06   -0.20420E-06  8720   0.157E-02
   1 F= 0.16335305E+03 E0= 0.16335310E+03  d E =-.104785E-03

the core state eigenenergies are
   1-  1s -93500.5650  2s -16932.9153  2p -14455.2712  3s  -4131.8807  3p  -3424.7864
       3d  -2729.0896  4s   -971.9992  4p   -738.9694  4d   -476.2997  4f   -187.5092
       5p   -108.5888
   2-  1s -93500.5650  2s -16932.9153  2p -14455.2712  3s  -4131.8807  3p  -3424.7864
       3d  -2729.0896  4s   -971.9992  4p   -738.9694  4d   -476.2997  4f   -187.5092
       5p   -108.5888
   3-  1s -93500.5687  2s -16932.9189  2p -14455.2748  3s  -4131.8843  3p  -3424.7901
       3d  -2729.0932  4s   -972.0029  4p   -738.9731  4d   -476.3034  4f   -187.5130
       5p   -108.5927
```

A level's depth is the Fermi level less its own energy:

| Site | Shell | Depth in r²SCAN (eV) | Depth in LAK (eV) |
| --- | --- | --- | --- |
| Po1 | 4f | 185.668 | 190.658 |

Its holes are made in a supercell of 36 atoms, in which a hole's images lie at least 11.1 Å away. It is taken as a metal, so the electron stays in the cell.

A hole in Po1's 4f shell, on a 3×3×3 mesh. The settings with the hole are below, and then the last cycles without it and with it.

```
ENCUT = 450
LREAL = Auto
NBANDS = 131
ISMEAR = 0
SIGMA = 0.1
NELECT = 229.0
METAGGA = R2SCAN
ICORELEVEL = 2
CLNT = 1
CLN = 4
CLL = 3
CLZ = 1

       N       E                     dE             d eps       ncg     rms          rms(c)
DAV:   5    -0.214175628416E+04   -0.51595E-04   -0.63368E-04  4648   0.656E-02    0.145E-01
DAV:   6    -0.214175631110E+04   -0.26946E-04   -0.60749E-05  2744   0.342E-02
   1 F= -.21417563E+04 E0= -.21417563E+04  d E =-.449048E-04
the core state eigenenergies are
   1-  1s -93462.7309  2s -16907.0879  2p -14426.9110  3s  -4118.6064  3p  -3410.8450
       3d  -2713.7821  4s   -964.2698  4p   -731.3061  4d   -468.4979  4f   -180.1326
       5p   -104.0626

       N       E                     dE             d eps       ncg     rms          rms(c)
DAV:  20    -0.246316013653E+04   -0.33785E-05   -0.40469E-03  4580   0.200E-01    0.136E+00
DAV:  21    -0.246316011447E+04    0.22060E-04   -0.19654E-04  3375   0.446E-02
   1 F= -.24631601E+04 E0= -.24631302E+04  d E =-.598519E-01
```

VASP's list of core levels for the supercell without the hole has it at -180.1326 eV, and that run has its Fermi level at 5.5425 eV. So the hole adds (-2463.130) − (-2141.756) + (-180.133) − (5.542) = -507.049 eV to the level's depth.

| Site | Depth (eV) | Hole taken from | What it adds (eV) | Sum (eV) |
| --- | --- | --- | --- | --- |
| Po1 | 185.668 | Po1 | -507.049 | -321.381 |

## P, a competing phase

Within 0.02 Å its space group is P-1, and its cell of 84 atoms has these vectors in Å, which fix x, y and z: a₁ = (9.1385, -0.0018, -0.0055); a₂ = (0.0013, 9.2222, 0.0351); a₃ = (-0.0097, 2.9229, 21.9489). Each atom's number in VASP's tables for this cell (a supercell has its own), its site and its fractional coordinates are:

```
  1 P1    0.59527 0.79500 0.95485
  2 P2    0.59403 0.70520 0.54543
  3 P1    0.40527 0.20488 0.04532
  4 P2    0.40476 0.29441 0.45492
  5 P3    0.96820 0.94358 0.88243
  6 P4    0.96740 0.55702 0.61743
  7 P3    0.03264 0.05639 0.11761
  8 P4    0.03172 0.44343 0.38244
  9 P5    0.09112 0.29598 0.95409
 10 P6    0.08991 0.20407 0.54566
 11 P5    0.90974 0.70382 0.04565
 12 P6    0.90948 0.79581 0.45405
 13 P7    0.17582 0.57439 0.83163
 14 P8    0.17528 0.92650 0.66839
 15 P7    0.82456 0.42619 0.16834
 16 P8    0.82416 0.07451 0.33177
 17 P9    0.35561 0.52323 0.96610
 18 P10   0.35438 0.97642 0.53387
 19 P9    0.64503 0.47654 0.03377
 20 P10   0.64476 0.02288 0.46620
 21 P11   0.35391 0.74940 0.83340
 22 P12   0.35293 0.75101 0.66676
 23 P11   0.64660 0.25099 0.16667
 24 P12   0.64606 0.24946 0.33358
 25 P13   0.86265 0.28519 0.92532
 26 P14   0.86178 0.21516 0.57463
 27 P13   0.13804 0.71467 0.07465
 28 P14   0.13784 0.78495 0.42535
 29 P15   0.05295 0.13095 0.81982
 30 P16   0.05318 0.36975 0.67989
 31 P15   0.94736 0.86895 0.18003
 32 P16   0.94710 0.63091 0.31976
 33 P17   0.61218 0.02696 0.82738
 34 P18   0.61188 0.47253 0.67260
 35 P17   0.38849 0.97253 0.17273
 36 P18   0.38750 0.52683 0.32770
 37 P19   0.79967 0.88029 0.81907
 38 P20   0.79925 0.61927 0.68108
 39 P19   0.20109 0.11926 0.18111
 40 P20   0.20008 0.38033 0.31908
 41 P21   0.72261 0.69279 0.88297
 42 P22   0.72161 0.80707 0.61742
 43 P21   0.27790 0.30692 0.11723
 44 P22   0.27743 0.19258 0.38284
 45 P23   0.48614 0.41947 0.89504
 46 P24   0.48556 0.08039 0.60481
 47 P23   0.51419 0.58060 0.10469
 48 P24   0.51411 0.91934 0.39504
 49 P25   0.12975 0.53145 0.93159
 50 P26   0.12866 0.96864 0.56841
 51 P25   0.87085 0.46841 0.06838
 52 P26   0.87056 0.03130 0.43173
 53 P27   0.89877 0.31333 0.82621
 54 P28   0.89910 0.18713 0.67369
 55 P27   0.10146 0.68646 0.17373
 56 P28   0.10133 0.81326 0.32624
 57 P29   0.55134 0.60727 0.82828
 58 P30   0.55044 0.89294 0.67188
 59 P29   0.44922 0.39314 0.17170
 60 P30   0.44875 0.10724 0.32828
 61 P31   0.21961 0.19295 0.88267
 62 P32   0.21909 0.30763 0.61685
 63 P31   0.78111 0.80749 0.11687
 64 P32   0.78067 0.69289 0.38260
 65 P33   0.32131 0.38014 0.82649
 66 P34   0.32111 0.12073 0.67323
 67 P33   0.67908 0.62062 0.17309
 68 P34   0.67875 0.88020 0.32649
 69 P35   0.84127 0.04669 0.95379
 70 P36   0.84030 0.45370 0.54609
 71 P35   0.15949 0.95321 0.04628
 72 P36   0.15879 0.54640 0.45389
 73 P37   0.36449 0.75946 0.93393
 74 P38   0.36326 0.74035 0.56628
 75 P37   0.63607 0.24048 0.06618
 76 P38   0.63558 0.25917 0.43412
 77 P39   0.67852 0.25397 0.79866
 78 P40   0.67872 0.24559 0.70125
 79 P39   0.32175 0.74553 0.20138
 80 P40   0.32156 0.75393 0.29879
 81 P41   0.60977 0.03127 0.92630
 82 P42   0.60897 0.46883 0.57366
 83 P41   0.39095 0.96858 0.07380
 84 P42   0.39027 0.53081 0.42660
```

| Site | Atoms in the cell | Neighbours (within 1.2 times either atom's nearest, as they are or scaled by covalent radii, with no atom but hydrogen between; a cation among anions lists only those) |
| --- | --- | --- |
| P1 | 2 | 3 P at 2.19–2.28 Å |
| P2 | 2 | 3 P at 2.19–2.28 Å |
| P3 | 2 | 3 P at 2.20–2.27 Å |
| P4 | 2 | 3 P at 2.20–2.27 Å |
| P5 | 2 | 3 P at 2.19–2.28 Å |
| P6 | 2 | 3 P at 2.19–2.28 Å |
| P7 | 2 | 3 P at 2.24–2.30 Å |
| P8 | 2 | 3 P at 2.24–2.30 Å |
| P9 | 2 | 3 P at 2.20–2.29 Å |
| P10 | 2 | 3 P at 2.20–2.29 Å |
| P11 | 2 | 3 P at 2.24–2.30 Å |
| P12 | 2 | 3 P at 2.24–2.30 Å |
| P13 | 2 | 3 P at 2.19–2.21 Å |
| P14 | 2 | 3 P at 2.19–2.21 Å |
| P15 | 2 | 3 P at 2.19–2.21 Å |
| P16 | 2 | 3 P at 2.19–2.21 Å |
| P17 | 2 | 3 P at 2.19–2.21 Å |
| P18 | 2 | 3 P at 2.19–2.21 Å |
| P19 | 2 | 3 P at 2.20–2.21 Å |
| P20 | 2 | 3 P at 2.20–2.21 Å |
| P21 | 2 | 3 P at 2.19–2.28 Å |
| P22 | 2 | 3 P at 2.19–2.28 Å |
| P23 | 2 | 3 P at 2.20–2.29 Å |
| P24 | 2 | 3 P at 2.20–2.29 Å |
| P25 | 2 | 3 P at 2.19–2.24 Å |
| P26 | 2 | 3 P at 2.19–2.24 Å |
| P27 | 2 | 3 P at 2.19–2.21 Å |
| P28 | 2 | 3 P at 2.19–2.21 Å |
| P29 | 2 | 3 P at 2.19–2.24 Å |
| P30 | 2 | 3 P at 2.19–2.24 Å |
| P31 | 2 | 3 P at 2.19–2.28 Å |
| P32 | 2 | 3 P at 2.19–2.28 Å |
| P33 | 2 | 3 P at 2.19–2.25 Å |
| P34 | 2 | 3 P at 2.19–2.25 Å |
| P35 | 2 | 3 P at 2.21–2.27 Å |
| P36 | 2 | 3 P at 2.21–2.27 Å |
| P37 | 2 | 3 P at 2.19–2.24 Å |
| P38 | 2 | 3 P at 2.19–2.24 Å |
| P39 | 2 | 3 P at 2.17–2.19 Å |
| P40 | 2 | 3 P at 2.17–2.19 Å |
| P41 | 2 | 3 P at 2.19–2.21 Å |
| P42 | 2 | 3 P at 2.19–2.21 Å |

The ground state in r²SCAN, on a 3×3×1 mesh, where the highest filled level is at 3.4317 and the lowest empty one at 5.2959 eV. Its core levels, by atom, are:

```
       N       E                     dE             d eps       ncg     rms          rms(c)
DAV:   7    -0.755000719364E+03    0.87775E-06   -0.87430E-05  3448   0.177E-02
   1 F= -.75500072E+03 E0= -.75500072E+03  d E =-.431558E-14

the core state eigenenergies are
   1-  1s  -2103.8431  2s   -173.4213  2p   -123.6269
   2-  1s  -2103.8391  2s   -173.4176  2p   -123.6231
   3-  1s  -2103.8412  2s   -173.4195  2p   -123.6250
   4-  1s  -2103.8439  2s   -173.4221  2p   -123.6276
   5-  1s  -2103.7861  2s   -173.3650  2p   -123.5704
   6-  1s  -2103.7855  2s   -173.3643  2p   -123.5697
   7-  1s  -2103.7844  2s   -173.3634  2p   -123.5688
   8-  1s  -2103.7874  2s   -173.3663  2p   -123.5717
   9-  1s  -2103.7968  2s   -173.3795  2p   -123.5848
  10-  1s  -2103.7970  2s   -173.3795  2p   -123.5848
  11-  1s  -2103.7979  2s   -173.3804  2p   -123.5856
  12-  1s  -2103.7959  2s   -173.3788  2p   -123.5840
  13-  1s  -2103.7716  2s   -173.3215  2p   -123.5292
  14-  1s  -2103.7733  2s   -173.3228  2p   -123.5305
  15-  1s  -2103.7723  2s   -173.3221  2p   -123.5298
  16-  1s  -2103.7714  2s   -173.3213  2p   -123.5290
  17-  1s  -2103.7404  2s   -173.3145  2p   -123.5205
  18-  1s  -2103.7390  2s   -173.3131  2p   -123.5191
  19-  1s  -2103.7417  2s   -173.3155  2p   -123.5215
  20-  1s  -2103.7384  2s   -173.3126  2p   -123.5185
  21-  1s  -2103.8096  2s   -173.3599  2p   -123.5675
  22-  1s  -2103.8068  2s   -173.3574  2p   -123.5651
  23-  1s  -2103.8080  2s   -173.3586  2p   -123.5662
  24-  1s  -2103.8085  2s   -173.3589  2p   -123.5665
  25-  1s  -2103.8324  2s   -173.4102  2p   -123.6158
  26-  1s  -2103.8311  2s   -173.4090  2p   -123.6145
  27-  1s  -2103.8317  2s   -173.4095  2p   -123.6151
  28-  1s  -2103.8342  2s   -173.4119  2p   -123.6174
  29-  1s  -2103.8326  2s   -173.4128  2p   -123.6181
  30-  1s  -2103.8324  2s   -173.4124  2p   -123.6177
  31-  1s  -2103.8323  2s   -173.4125  2p   -123.6178
  32-  1s  -2103.8336  2s   -173.4136  2p   -123.6189
  33-  1s  -2103.7377  2s   -173.3372  2p   -123.5413
  34-  1s  -2103.7357  2s   -173.3352  2p   -123.5393
  35-  1s  -2103.7380  2s   -173.3372  2p   -123.5413
  36-  1s  -2103.7351  2s   -173.3352  2p   -123.5393
  37-  1s  -2103.8281  2s   -173.4002  2p   -123.6061
  38-  1s  -2103.8272  2s   -173.3993  2p   -123.6052
  39-  1s  -2103.8280  2s   -173.4000  2p   -123.6059
  40-  1s  -2103.8291  2s   -173.4013  2p   -123.6072
  41-  1s  -2103.8101  2s   -173.3901  2p   -123.5954
  42-  1s  -2103.8074  2s   -173.3878  2p   -123.5931
  43-  1s  -2103.8097  2s   -173.3897  2p   -123.5950
  44-  1s  -2103.8100  2s   -173.3903  2p   -123.5956
  45-  1s  -2103.6821  2s   -173.2593  2p   -123.4651
  46-  1s  -2103.6811  2s   -173.2581  2p   -123.4639
  47-  1s  -2103.6824  2s   -173.2594  2p   -123.4652
  48-  1s  -2103.6821  2s   -173.2590  2p   -123.4648
  49-  1s  -2103.7136  2s   -173.2999  2p   -123.5048
  50-  1s  -2103.7169  2s   -173.3026  2p   -123.5075
  51-  1s  -2103.7150  2s   -173.3010  2p   -123.5060
  52-  1s  -2103.7155  2s   -173.3014  2p   -123.5064
  53-  1s  -2103.7856  2s   -173.3837  2p   -123.5879
  54-  1s  -2103.7846  2s   -173.3827  2p   -123.5869
  55-  1s  -2103.7856  2s   -173.3837  2p   -123.5879
  56-  1s  -2103.7863  2s   -173.3843  2p   -123.5884
  57-  1s  -2103.7859  2s   -173.3625  2p   -123.5680
  58-  1s  -2103.7839  2s   -173.3608  2p   -123.5663
  59-  1s  -2103.7853  2s   -173.3619  2p   -123.5674
  60-  1s  -2103.7858  2s   -173.3625  2p   -123.5680
  61-  1s  -2103.7942  2s   -173.3773  2p   -123.5824
  62-  1s  -2103.7943  2s   -173.3771  2p   -123.5822
  63-  1s  -2103.7944  2s   -173.3773  2p   -123.5824
  64-  1s  -2103.7944  2s   -173.3774  2p   -123.5826
  65-  1s  -2103.7581  2s   -173.3298  2p   -123.5357
  66-  1s  -2103.7589  2s   -173.3304  2p   -123.5363
  67-  1s  -2103.7551  2s   -173.3273  2p   -123.5332
  68-  1s  -2103.7589  2s   -173.3302  2p   -123.5362
  69-  1s  -2103.7710  2s   -173.3498  2p   -123.5553
  70-  1s  -2103.7702  2s   -173.3488  2p   -123.5544
  71-  1s  -2103.7691  2s   -173.3481  2p   -123.5536
  72-  1s  -2103.7718  2s   -173.3507  2p   -123.5562
  73-  1s  -2103.7788  2s   -173.3575  2p   -123.5630
  74-  1s  -2103.7770  2s   -173.3559  2p   -123.5614
  75-  1s  -2103.7773  2s   -173.3562  2p   -123.5616
  76-  1s  -2103.7775  2s   -173.3564  2p   -123.5618
  77-  1s  -2103.8639  2s   -173.4590  2p   -123.6632
  78-  1s  -2103.8633  2s   -173.4583  2p   -123.6625
  79-  1s  -2103.8661  2s   -173.4606  2p   -123.6647
  80-  1s  -2103.8657  2s   -173.4605  2p   -123.6646
  81-  1s  -2103.7915  2s   -173.3766  2p   -123.5816
  82-  1s  -2103.7884  2s   -173.3737  2p   -123.5786
  83-  1s  -2103.7903  2s   -173.3754  2p   -123.5804
  84-  1s  -2103.7928  2s   -173.3780  2p   -123.5830
```

The ground state in LAK, on a 3×3×1 mesh, where the highest filled level is at 3.4375 and the lowest empty one at 5.5440 eV. Its core levels, by atom, are:

```
       N       E                     dE             d eps       ncg     rms          rms(c)
DAV:   8    -0.315853912479E+03   -0.27911E-05   -0.49532E-05  2840   0.192E-02
   1 F= -.31585391E+03 E0= -.31585391E+03  d E =-.193612E-11

the core state eigenenergies are
   1-  1s  -2107.4056  2s   -175.7235  2p   -125.6244
   2-  1s  -2107.4017  2s   -175.7198  2p   -125.6207
   3-  1s  -2107.4036  2s   -175.7215  2p   -125.6224
   4-  1s  -2107.4061  2s   -175.7240  2p   -125.6249
   5-  1s  -2107.3898  2s   -175.6992  2p   -125.6006
   6-  1s  -2107.3890  2s   -175.6984  2p   -125.5997
   7-  1s  -2107.3880  2s   -175.6976  2p   -125.5989
   8-  1s  -2107.3912  2s   -175.7005  2p   -125.6018
   9-  1s  -2107.3710  2s   -175.6899  2p   -125.5907
  10-  1s  -2107.3711  2s   -175.6899  2p   -125.5907
  11-  1s  -2107.3722  2s   -175.6908  2p   -125.5916
  12-  1s  -2107.3702  2s   -175.6892  2p   -125.5900
  13-  1s  -2107.3861  2s   -175.6669  2p   -125.5698
  14-  1s  -2107.3874  2s   -175.6679  2p   -125.5708
  15-  1s  -2107.3867  2s   -175.6674  2p   -125.5703
  16-  1s  -2107.3859  2s   -175.6667  2p   -125.5696
  17-  1s  -2107.2941  2s   -175.6113  2p   -125.5124
  18-  1s  -2107.2926  2s   -175.6100  2p   -125.5110
  19-  1s  -2107.2955  2s   -175.6125  2p   -125.5136
  20-  1s  -2107.2920  2s   -175.6093  2p   -125.5103
  21-  1s  -2107.4161  2s   -175.6991  2p   -125.6019
  22-  1s  -2107.4136  2s   -175.6968  2p   -125.5996
  23-  1s  -2107.4148  2s   -175.6980  2p   -125.6008
  24-  1s  -2107.4152  2s   -175.6982  2p   -125.6009
  25-  1s  -2107.4137  2s   -175.7274  2p   -125.6286
  26-  1s  -2107.4120  2s   -175.7258  2p   -125.6271
  27-  1s  -2107.4128  2s   -175.7266  2p   -125.6278
  28-  1s  -2107.4153  2s   -175.7290  2p   -125.6302
  29-  1s  -2107.4292  2s   -175.7418  2p   -125.6431
  30-  1s  -2107.4290  2s   -175.7413  2p   -125.6426
  31-  1s  -2107.4289  2s   -175.7414  2p   -125.6427
  32-  1s  -2107.4300  2s   -175.7425  2p   -125.6438
  33-  1s  -2107.3311  2s   -175.6630  2p   -125.5632
  34-  1s  -2107.3292  2s   -175.6611  2p   -125.5613
  35-  1s  -2107.3315  2s   -175.6631  2p   -125.5633
  36-  1s  -2107.3287  2s   -175.6611  2p   -125.5613
  37-  1s  -2107.4361  2s   -175.7379  2p   -125.6398
  38-  1s  -2107.4350  2s   -175.7368  2p   -125.6387
  39-  1s  -2107.4360  2s   -175.7377  2p   -125.6396
  40-  1s  -2107.4371  2s   -175.7390  2p   -125.6409
  41-  1s  -2107.4064  2s   -175.7181  2p   -125.6193
  42-  1s  -2107.4040  2s   -175.7159  2p   -125.6171
  43-  1s  -2107.4062  2s   -175.7177  2p   -125.6190
  44-  1s  -2107.4065  2s   -175.7183  2p   -125.6195
  45-  1s  -2107.2469  2s   -175.5649  2p   -125.4659
  46-  1s  -2107.2458  2s   -175.5637  2p   -125.4647
  47-  1s  -2107.2471  2s   -175.5650  2p   -125.4660
  48-  1s  -2107.2469  2s   -175.5647  2p   -125.4657
  49-  1s  -2107.3007  2s   -175.6188  2p   -125.5197
  50-  1s  -2107.3038  2s   -175.6214  2p   -125.5223
  51-  1s  -2107.3022  2s   -175.6200  2p   -125.5210
  52-  1s  -2107.3024  2s   -175.6202  2p   -125.5211
  53-  1s  -2107.3794  2s   -175.7115  2p   -125.6116
  54-  1s  -2107.3780  2s   -175.7102  2p   -125.6103
  55-  1s  -2107.3792  2s   -175.7114  2p   -125.6115
  56-  1s  -2107.3801  2s   -175.7121  2p   -125.6123
  57-  1s  -2107.3734  2s   -175.6826  2p   -125.5841
  58-  1s  -2107.3714  2s   -175.6810  2p   -125.5824
  59-  1s  -2107.3730  2s   -175.6821  2p   -125.5836
  60-  1s  -2107.3732  2s   -175.6825  2p   -125.5840
  61-  1s  -2107.3936  2s   -175.7069  2p   -125.6080
  62-  1s  -2107.3933  2s   -175.7064  2p   -125.6076
  63-  1s  -2107.3936  2s   -175.7068  2p   -125.6079
  64-  1s  -2107.3940  2s   -175.7073  2p   -125.6084
  65-  1s  -2107.3527  2s   -175.6559  2p   -125.5577
  66-  1s  -2107.3535  2s   -175.6564  2p   -125.5582
  67-  1s  -2107.3497  2s   -175.6533  2p   -125.5551
  68-  1s  -2107.3534  2s   -175.6563  2p   -125.5581
  69-  1s  -2107.3534  2s   -175.6683  2p   -125.5693
  70-  1s  -2107.3527  2s   -175.6674  2p   -125.5684
  71-  1s  -2107.3515  2s   -175.6665  2p   -125.5675
  72-  1s  -2107.3542  2s   -175.6692  2p   -125.5702
  73-  1s  -2107.3636  2s   -175.6750  2p   -125.5763
  74-  1s  -2107.3617  2s   -175.6733  2p   -125.5746
  75-  1s  -2107.3621  2s   -175.6736  2p   -125.5749
  76-  1s  -2107.3619  2s   -175.6736  2p   -125.5749
  77-  1s  -2107.4464  2s   -175.7763  2p   -125.6766
  78-  1s  -2107.4458  2s   -175.7757  2p   -125.6759
  79-  1s  -2107.4486  2s   -175.7780  2p   -125.6783
  80-  1s  -2107.4482  2s   -175.7778  2p   -125.6781
  81-  1s  -2107.3776  2s   -175.6968  2p   -125.5977
  82-  1s  -2107.3741  2s   -175.6935  2p   -125.5944
  83-  1s  -2107.3760  2s   -175.6953  2p   -125.5962
  84-  1s  -2107.3791  2s   -175.6983  2p   -125.5993
```

A level's depth is the highest filled level less its own energy:

| Site | Shell | Depth in r²SCAN (eV) | Depth in LAK (eV) |
| --- | --- | --- | --- |
| P1 | 2p | 127.058 | 129.061 |
| P2 | 2p | 127.057 | 129.060 |
| P3 | 2p | 127.001 | 129.037 |
| P4 | 2p | 127.002 | 129.038 |
| P5 | 2p | 127.017 | 129.029 |
| P6 | 2p | 127.016 | 129.028 |
| P7 | 2p | 126.961 | 129.008 |
| P8 | 2p | 126.961 | 129.008 |
| P9 | 2p | 126.953 | 128.951 |
| P10 | 2p | 126.951 | 128.948 |
| P11 | 2p | 126.999 | 129.039 |
| P12 | 2p | 126.998 | 129.038 |
| P13 | 2p | 127.047 | 129.066 |
| P14 | 2p | 127.048 | 129.066 |
| P15 | 2p | 127.050 | 129.080 |
| P16 | 2p | 127.050 | 129.081 |
| P17 | 2p | 126.973 | 129.001 |
| P18 | 2p | 126.971 | 128.999 |
| P19 | 2p | 127.038 | 129.077 |
| P20 | 2p | 127.038 | 129.077 |
| P21 | 2p | 127.027 | 129.057 |
| P22 | 2p | 127.026 | 129.056 |
| P23 | 2p | 126.897 | 128.903 |
| P24 | 2p | 126.896 | 128.903 |
| P25 | 2p | 126.937 | 128.958 |
| P26 | 2p | 126.939 | 128.959 |
| P27 | 2p | 127.020 | 129.049 |
| P28 | 2p | 127.019 | 129.049 |
| P29 | 2p | 126.999 | 129.021 |
| P30 | 2p | 126.999 | 129.021 |
| P31 | 2p | 127.014 | 129.045 |
| P32 | 2p | 127.014 | 129.046 |
| P33 | 2p | 126.966 | 128.994 |
| P34 | 2p | 126.968 | 128.996 |
| P35 | 2p | 126.986 | 129.006 |
| P36 | 2p | 126.987 | 129.007 |
| P37 | 2p | 126.994 | 129.013 |
| P38 | 2p | 126.993 | 129.012 |
| P39 | 2p | 127.096 | 129.115 |
| P40 | 2p | 127.095 | 129.114 |
| P41 | 2p | 127.013 | 129.034 |
| P42 | 2p | 127.013 | 129.034 |

Its holes are made in a supercell of 84 atoms, in which a hole's images lie at least 9.1 Å away. The electron leaves the cell, whose charge a uniform background cancels.

The charge's images are screened by the electrons' permittivity, which r²SCAN gives, for independent particles and at zero frequency, as:

```
  frequency dependent      REAL DIELECTRIC FUNCTION (independent particle, no local field effects) density-density
     E(ev)        X           Y           Z
  ------------------------------------------------
    0.000000    9.535391    9.513997    8.789945
```

Only the diagonal is shown and used.

With it, Ewald's sum for a point charge in this supercell gives 0.111 eV, which the images have taken off the hole's energy and is added back.

A hole in P24's 2p shell, on a 3×3×1 mesh. The settings with the hole are below, and then the last cycles without it and with it.

```
ENCUT = 450
LREAL = Auto
NBANDS = 223
ISMEAR = 0
SIGMA = 0.03
METAGGA = R2SCAN
ICORELEVEL = 2
CLNT = 1
CLN = 2
CLL = 1
CLZ = 1
NELECT = 420.0

       N       E                     dE             d eps       ncg     rms          rms(c)
DAV:   5    -0.755824557366E+03    0.63942E-04   -0.20518E-03  2920   0.907E-02    0.316E-01
DAV:   6    -0.755824598728E+03   -0.41362E-04   -0.29033E-04  1528   0.396E-02
   1 F= -.75582460E+03 E0= -.75582460E+03  d E =-.378773E-17
the core state eigenenergies are
   1-  1s  -2103.3119  2s   -172.8873  2p   -123.0932

       N       E                     dE             d eps       ncg     rms          rms(c)
DAV:  17    -0.796231471190E+03    0.12343E-04   -0.25216E-03  2488   0.109E-01    0.216E-01
DAV:  18    -0.796231528487E+03   -0.57296E-04   -0.66636E-04  2368   0.536E-02
   1 F= -.79623153E+03 E0= -.79623153E+03  d E =-.267558E-13
```

VASP's list of core levels for the supercell without the hole has it at -123.0932 eV. So the hole adds (-796.232) − (-755.825) + (-123.093) + 0.111 = -163.389 eV to the level's depth.

A hole in P39's 2p shell, on a 3×3×1 mesh. The settings with the hole are below, and then the last cycles without it and with it.

```
ENCUT = 450
LREAL = Auto
NBANDS = 223
ISMEAR = 0
SIGMA = 0.03
METAGGA = R2SCAN
ICORELEVEL = 2
CLNT = 1
CLN = 2
CLL = 1
CLZ = 1
NELECT = 420.0

       N       E                     dE             d eps       ncg     rms          rms(c)
DAV:   5    -0.755822545074E+03    0.66681E-04   -0.20600E-03  2904   0.906E-02    0.318E-01
DAV:   6    -0.755822583615E+03   -0.38540E-04   -0.29894E-04  1528   0.408E-02
   1 F= -.75582258E+03 E0= -.75582258E+03  d E =-.779720E-19
the core state eigenenergies are
   1-  1s  -2103.5042  2s   -173.0954  2p   -123.2997

       N       E                     dE             d eps       ncg     rms          rms(c)
DAV:   9    -0.796141804459E+03   -0.26109E-02   -0.85180E-03  3152   0.215E-01    0.123E+00
DAV:  10    -0.796141855568E+03   -0.51109E-04   -0.72327E-04  2640   0.582E-02
   1 F= -.79614186E+03 E0= -.79614186E+03  d E =-.402676E-15
```

VASP's list of core levels for the supercell without the hole has it at -123.2997 eV. So the hole adds (-796.142) − (-755.823) + (-123.300) + 0.111 = -163.508 eV to the level's depth.

| Site | Depth (eV) | Hole taken from | What it adds (eV) | Sum (eV) |
| --- | --- | --- | --- | --- |
| P1 | 127.058 | P39 | -163.508 | -36.450 |
| P2 | 127.057 | P39 | -163.508 | -36.451 |
| P3 | 127.001 | P39 | -163.508 | -36.507 |
| P4 | 127.002 | P39 | -163.508 | -36.506 |
| P5 | 127.017 | P39 | -163.508 | -36.491 |
| P6 | 127.016 | P39 | -163.508 | -36.492 |
| P7 | 126.961 | P24 | -163.389 | -36.428 |
| P8 | 126.961 | P24 | -163.389 | -36.428 |
| P9 | 126.953 | P24 | -163.389 | -36.436 |
| P10 | 126.951 | P24 | -163.389 | -36.439 |
| P11 | 126.999 | P39 | -163.508 | -36.509 |
| P12 | 126.998 | P39 | -163.508 | -36.510 |
| P13 | 127.047 | P39 | -163.508 | -36.461 |
| P14 | 127.048 | P39 | -163.508 | -36.460 |
| P15 | 127.050 | P39 | -163.508 | -36.458 |
| P16 | 127.050 | P39 | -163.508 | -36.458 |
| P17 | 126.973 | P24 | -163.389 | -36.416 |
| P18 | 126.971 | P24 | -163.389 | -36.418 |
| P19 | 127.038 | P39 | -163.508 | -36.470 |
| P20 | 127.038 | P39 | -163.508 | -36.470 |
| P21 | 127.027 | P39 | -163.508 | -36.481 |
| P22 | 127.026 | P39 | -163.508 | -36.482 |
| P23 | 126.897 | P24 | -163.389 | -36.492 |
| P24 | 126.896 | P24 | -163.389 | -36.493 |
| P25 | 126.937 | P24 | -163.389 | -36.452 |
| P26 | 126.939 | P24 | -163.389 | -36.450 |
| P27 | 127.020 | P39 | -163.508 | -36.488 |
| P28 | 127.019 | P39 | -163.508 | -36.489 |
| P29 | 126.999 | P39 | -163.508 | -36.509 |
| P30 | 126.999 | P39 | -163.508 | -36.509 |
| P31 | 127.014 | P39 | -163.508 | -36.494 |
| P32 | 127.014 | P39 | -163.508 | -36.494 |
| P33 | 126.966 | P24 | -163.389 | -36.423 |
| P34 | 126.968 | P24 | -163.389 | -36.421 |
| P35 | 126.986 | P24 | -163.389 | -36.403 |
| P36 | 126.987 | P24 | -163.389 | -36.402 |
| P37 | 126.994 | P24 | -163.389 | -36.395 |
| P38 | 126.993 | P24 | -163.389 | -36.396 |
| P39 | 127.096 | P39 | -163.508 | -36.412 |
| P40 | 127.095 | P39 | -163.508 | -36.413 |
| P41 | 127.013 | P39 | -163.508 | -36.495 |
| P42 | 127.013 | P39 | -163.508 | -36.495 |

## Shifts

The mean of P's sums in P, weighted by atoms, is -36.461 eV. So P1's line lies at -35.962 − (-36.461) = +0.50 eV from it. The column without the hole is the same difference of the depths alone, and the error bar is how much that changes in LAK.

| Element | Reference | Mean of its sums (eV) |
| --- | --- | --- |
| P | P | -36.461 |
| Tl | TlPo | -244.501 |
| Po | TlPo | -322.425 |

| Line | Phase | Site | Atoms | Reference | Shift (eV) | That shell's level, without the hole (eV) | Own hole |
| --- | --- | --- | --- | --- | --- | --- | --- |
| P 2p | S2 | P1 | 1 | P | +0.50 ± 0.12 | +1.11 | no |
| P 2p | S2 | P2 | 1 | P | +0.46 ± 0.11 | +1.08 | no |
| P 2p | S2 | P3 | 1 | P | +0.46 ± 0.11 | +1.07 | no |
| P 2p | S2 | P4 | 1 | P | +0.38 ± 0.12 | +1.00 | no |
| P 2p | S2 | P5 | 1 | P | +0.45 ± 0.11 | +1.06 | yes |
| P 2p | S2 | P6 | 1 | P | +0.49 ± 0.11 | +1.10 | no |
| P 2p | S2 | P7 | 1 | P | +0.27 ± 0.07 | +0.82 | no |
| P 2p | S2 | P8 | 1 | P | +0.10 ± 0.06 | +0.65 | yes |
| P 2p | P | P1 | 2 | P | +0.01 ± 0.02 | +0.06 | no |
| P 2p | P | P2 | 2 | P | +0.01 ± 0.02 | +0.06 | no |
| P 2p | P | P3 | 2 | P | -0.05 ± 0.01 | +0.00 | no |
| P 2p | P | P4 | 2 | P | -0.04 ± 0.01 | +0.00 | no |
| P 2p | P | P5 | 2 | P | -0.03 ± 0.01 | +0.01 | no |
| P 2p | P | P6 | 2 | P | -0.03 ± 0.01 | +0.01 | no |
| P 2p | P | P7 | 2 | P | +0.03 ± 0.02 | -0.04 | no |
| P 2p | P | P8 | 2 | P | +0.03 ± 0.02 | -0.04 | no |
| P 2p | P | P9 | 2 | P | +0.02 ± 0.03 | -0.05 | no |
| P 2p | P | P10 | 2 | P | +0.02 ± 0.03 | -0.05 | no |
| P 2p | P | P11 | 2 | P | -0.05 ± 0.02 | +0.00 | no |
| P 2p | P | P12 | 2 | P | -0.05 ± 0.02 | +0.00 | no |
| P 2p | P | P13 | 2 | P | +0.00 ± 0.01 | +0.05 | no |
| P 2p | P | P14 | 2 | P | +0.00 ± 0.01 | +0.05 | no |
| P 2p | P | P15 | 2 | P | +0.00 ± 0.01 | +0.05 | no |
| P 2p | P | P16 | 2 | P | +0.00 ± 0.01 | +0.05 | no |
| P 2p | P | P17 | 2 | P | +0.04 ± <0.01 | -0.03 | no |
| P 2p | P | P18 | 2 | P | +0.04 ± <0.01 | -0.03 | no |
| P 2p | P | P19 | 2 | P | -0.01 ± 0.02 | +0.04 | no |
| P 2p | P | P20 | 2 | P | -0.01 ± 0.02 | +0.04 | no |
| P 2p | P | P21 | 2 | P | -0.02 ± 0.01 | +0.02 | no |
| P 2p | P | P22 | 2 | P | -0.02 ± 0.01 | +0.02 | no |
| P 2p | P | P23 | 2 | P | -0.03 ± 0.02 | -0.11 | no |
| P 2p | P | P24 | 2 | P | -0.03 ± 0.02 | -0.11 | yes |
| P 2p | P | P25 | 2 | P | +0.01 ± <0.01 | -0.06 | no |
| P 2p | P | P26 | 2 | P | +0.01 ± <0.01 | -0.06 | no |
| P 2p | P | P27 | 2 | P | -0.03 ± 0.01 | +0.02 | no |
| P 2p | P | P28 | 2 | P | -0.03 ± 0.01 | +0.02 | no |
| P 2p | P | P29 | 2 | P | -0.05 ± <0.01 | +0.00 | no |
| P 2p | P | P30 | 2 | P | -0.05 ± <0.01 | +0.00 | no |
| P 2p | P | P31 | 2 | P | -0.03 ± 0.01 | +0.01 | no |
| P 2p | P | P32 | 2 | P | -0.03 ± 0.01 | +0.01 | no |
| P 2p | P | P33 | 2 | P | +0.04 ± <0.01 | -0.04 | no |
| P 2p | P | P34 | 2 | P | +0.04 ± <0.01 | -0.03 | no |
| P 2p | P | P35 | 2 | P | +0.06 ± <0.01 | -0.02 | no |
| P 2p | P | P36 | 2 | P | +0.06 ± <0.01 | -0.02 | no |
| P 2p | P | P37 | 2 | P | +0.07 ± <0.01 | -0.01 | no |
| P 2p | P | P38 | 2 | P | +0.06 ± <0.01 | -0.01 | no |
| P 2p | P | P39 | 2 | P | +0.05 ± <0.01 | +0.09 | yes |
| P 2p | P | P40 | 2 | P | +0.05 ± <0.01 | +0.09 | no |
| P 2p | P | P41 | 2 | P | -0.03 ± <0.01 | +0.01 | no |
| P 2p | P | P42 | 2 | P | -0.03 ± <0.01 | +0.01 | no |
| Tl 4f | S2 | Tl1 | 1 | TlPo | +0.41 ± 0.03 | +0.26 | no |
| Tl 4f | S2 | Tl2 | 1 | TlPo | +0.08 ± 0.03 | +0.13 | no |
| Tl 4f | S2 | Tl3 | 1 | TlPo | +0.21 ± 0.02 | +0.07 | no |
| Tl 4f | S2 | Tl4 | 1 | TlPo | +0.30 ± 0.04 | +0.36 | no |
| Tl 4f | S2 | Tl5 | 1 | TlPo | +0.14 ± <0.01 | -0.01 | no |
| Tl 4f | S2 | Tl6 | 1 | TlPo | +0.06 ± 0.02 | +0.12 | no |
| Tl 4f | S2 | Tl7 | 1 | TlPo | +0.06 ± <0.01 | +0.12 | yes |
| Tl 4f | S2 | Tl8 | 1 | TlPo | +0.25 ± 0.02 | +0.10 | yes |
| Tl 4f | TlPo | Tl1 | 2 | TlPo | +0.00 ± <0.01 | +0.00 | yes |
| Tl 4f | TlPo | Tl2 | 2 | TlPo | +0.00 ± <0.01 | +0.00 | no |
| Tl 4f | TlPo | Tl3 | 2 | TlPo | +0.00 ± <0.01 | +0.00 | no |
| Tl 4f | TlPo | Tl4 | 2 | TlPo | +0.00 ± <0.01 | +0.00 | no |
| Po 4f | S2 | Po1 | 1 | TlPo | +0.64 ± 0.01 | +0.71 | no |
| Po 4f | S2 | Po2 | 1 | TlPo | +0.16 ± 0.01 | +0.20 | no |
| Po 4f | S2 | Po3 | 1 | TlPo | +0.48 ± 0.05 | +0.51 | no |
| Po 4f | S2 | Po4 | 1 | TlPo | +0.66 ± 0.06 | +0.70 | no |
| Po 4f | S2 | Po5 | 1 | TlPo | +0.68 ± 0.01 | +0.76 | no |
| Po 4f | S2 | Po6 | 1 | TlPo | +0.39 ± 0.03 | +0.43 | no |
| Po 4f | S2 | Po7 | 1 | TlPo | +0.83 ± 0.03 | +0.90 | yes |
| Po 4f | S2 | Po8 | 1 | TlPo | +0.41 ± <0.01 | +0.45 | no |
| Po 4f | S2 | Po9 | 1 | TlPo | +0.46 ± 0.06 | +0.50 | yes |
| Po 4f | S2 | Po10 | 1 | TlPo | +0.58 ± 0.02 | +0.62 | no |
| Po 4f | S2 | Po11 | 1 | TlPo | +0.36 ± 0.04 | +0.40 | no |
| Po 4f | S2 | Po12 | 1 | TlPo | +0.13 ± 0.02 | +0.17 | no |
| Po 4f | S2 | Po13 | 1 | TlPo | +0.85 ± 0.02 | +0.92 | no |
| Po 4f | S2 | Po14 | 1 | TlPo | +0.51 ± 0.07 | +0.54 | no |
| Po 4f | S2 | Po15 | 1 | TlPo | +0.47 ± 0.05 | +0.51 | no |
| Po 4f | S2 | Po16 | 1 | TlPo | +0.61 ± 0.06 | +0.64 | no |
| Po 4f | S2 | Po17 | 1 | TlPo | +0.27 ± 0.01 | +0.30 | no |
| Po 4f | S2 | Po18 | 1 | TlPo | +0.27 ± 0.03 | +0.31 | no |
| Po 4f | S2 | Po19 | 1 | TlPo | +0.53 ± 0.02 | +0.61 | no |
| Po 4f | S2 | Po20 | 1 | TlPo | +0.33 ± <0.01 | +0.37 | no |
| Po 4f | S2 | Po21 | 1 | TlPo | +0.43 ± 0.05 | +0.47 | no |
| Po 4f | S2 | Po22 | 1 | TlPo | +0.81 ± 0.01 | +0.89 | no |
| Po 4f | S2 | Po23 | 1 | TlPo | +0.42 ± 0.04 | +0.45 | no |
| Po 4f | S2 | Po24 | 1 | TlPo | +0.23 ± 0.04 | +0.27 | no |
| Po 4f | TlPo | Po1 | 2 | TlPo | +0.04 ± 0.01 | +0.03 | yes |
| Po 4f | TlPo | Po2 | 2 | TlPo | +0.55 ± 0.07 | +0.53 | no |
| Po 4f | TlPo | Po3 | 2 | TlPo | -0.29 ± 0.04 | -0.27 | yes |
| Po 4f | TlPo | Po4 | 2 | TlPo | -0.30 ± 0.04 | -0.29 | no |
| Po 4f | Po | Po1 | 3 | TlPo | +1.04 ± 0.01 | +0.88 | yes |

The spacing of two elements' lines needs no valence top, and no correction for images while both holes stay compact, so its change from a competing phase is the surer mark. Its error bar is how much the same change, taken from the depths alone, differs in LAK.

| Lines | Phase | Competing phase | Difference of the mean sums (eV) | The same in the competing phase (eV) | Change (eV) |
| --- | --- | --- | --- | --- | --- |
| Po 4f − Tl 4f | S2 | TlPo | -77.632 | -77.924 | +0.29 ± <0.01 |

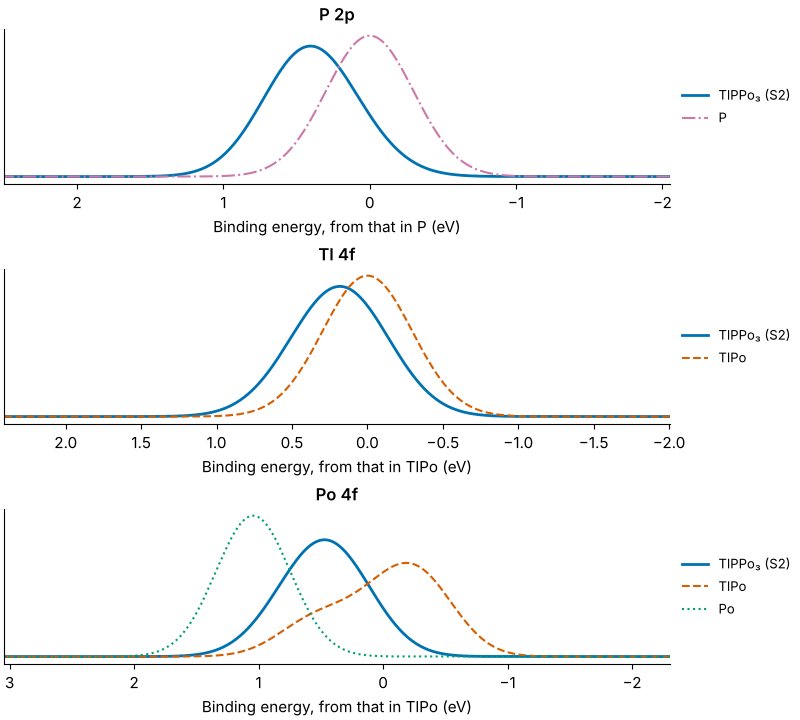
The core-level photoemission lines of TlPPo3 (S2) and of its competing phases, with a core hole, in r²SCAN. Each crystal's energies are counted from its own valence top, or Fermi level if it has no gap, so unless both are metals, an offset between two crystals' lines includes the difference between those zeros. Each panel's zero is the mean line of the phase that its axis names. Lines are drawn 0.7 eV wide, without spin–orbit partners or satellites.

## Wall times

Each is the whole time from the start to the converged result. Like runs can differ several times over from one machine to another.

```
VASP, r²SCAN, core levels, TlPPo3 (S2), 40 atoms, 500 eV, 5×3×2 k-points: 67.8 min on 16 virtual CPU cores (Intel(R) Xeon(R) Processor)
VASP, LAK, core levels, TlPPo3 (S2), 40 atoms, 500 eV, 5×3×2 k-points: 70.7 min on 16 virtual CPU cores (Intel(R) Xeon(R) Processor)
VASP, r²SCAN, ground state and a hole in P5's 2p, TlPPo3 (S2), 80 atoms, 450 eV, 3×3×2 k-points: 41.0 min on 16 virtual CPU cores (AMD EPYC)
VASP, r²SCAN, ground state and a hole in P8's 2p, TlPPo3 (S2), 80 atoms, 450 eV, 3×3×2 k-points: 36.5 min on 16 virtual CPU cores (AMD EPYC)
VASP, r²SCAN, ground state and a hole in Tl7's 4f, TlPPo3 (S2), 80 atoms, 450 eV, 3×3×2 k-points: 47.0 min on 16 virtual CPU cores (AMD EPYC)
VASP, r²SCAN, ground state and a hole in Tl8's 4f, TlPPo3 (S2), 80 atoms, 450 eV, 3×3×2 k-points: 65.0 min on 16 virtual CPU cores (AMD EPYC)
VASP, r²SCAN, ground state and a hole in Po7's 4f, TlPPo3 (S2), 80 atoms, 450 eV, 3×3×2 k-points: 26.7 min on 16 virtual CPU cores (AMD EPYC)
VASP, r²SCAN, ground state and a hole in Po9's 4f, TlPPo3 (S2), 80 atoms, 450 eV, 3×3×2 k-points: 53.8 min on 16 virtual CPU cores (AMD EPYC)
VASP, r²SCAN, core levels, TlPo, 16 atoms, 500 eV, 6×4×4 k-points: 11.2 min on 16 virtual CPU cores (AMD EPYC)
VASP, LAK, core levels, TlPo, 16 atoms, 500 eV, 6×4×4 k-points: 9.6 min on 16 virtual CPU cores (AMD EPYC)
VASP, r²SCAN, ground state and a hole in Tl1's 4f, TlPo, 48 atoms, 450 eV, 3×3×4 k-points: 20.6 min on 16 virtual CPU cores (AMD EPYC)
VASP, r²SCAN, ground state and a hole in Po1's 4f, TlPo, 48 atoms, 450 eV, 3×3×4 k-points: 35.2 min on 16 virtual CPU cores (AMD EPYC)
VASP, r²SCAN, ground state and a hole in Po3's 4f, TlPo, 48 atoms, 450 eV, 3×3×4 k-points: 24.9 min on 16 virtual CPU cores (Intel(R) Xeon(R) Processor @ 2.80GHz)
VASP, r²SCAN, core levels, Po, 3 atoms, 500 eV, 8×8×6 k-points: 1.2 min on 16 virtual CPU cores (AMD EPYC)
VASP, LAK, core levels, Po, 3 atoms, 500 eV, 8×8×6 k-points: 0.85 min on 16 virtual CPU cores (AMD EPYC)
VASP, r²SCAN, ground state and a hole in Po1's 4f, Po, 36 atoms, 450 eV, 3×3×3 k-points: 16.3 min on 16 virtual CPU cores (Intel(R) Xeon(R) Processor @ 2.80GHz)
VASP, r²SCAN, core levels, P, 84 atoms, 500 eV, 3×3×1 k-points: 18.4 min on 16 virtual CPU cores (AMD EPYC)
VASP, LAK, core levels, P, 84 atoms, 500 eV, 3×3×1 k-points: 21.1 min on 16 virtual CPU cores (AMD EPYC)
VASP, r²SCAN, permittivity, P, 84 atoms, 450 eV, 3×3×2 k-points: 40.8 min on 60 virtual CPU cores (Intel(R) Xeon(R) Processor)
VASP, r²SCAN, ground state and a hole in P24's 2p, P, 84 atoms, 450 eV, 3×3×1 k-points: 9.1 min on 16 virtual CPU cores (AMD EPYC)
VASP, r²SCAN, ground state and a hole in P39's 2p, P, 84 atoms, 450 eV, 3×3×1 k-points: 8.2 min on 16 virtual CPU cores (AMD EPYC)
```

Further known sources of error: a numerical error that none of the above covers.
